# Isotope shifts of the vibrations: SrMnAg2I8, polymorph F2

The nominal charges in SrMnAg2I8 are Sr +2, Mn +4, Ag +1 and I -1.

The state of this polymorph that was run is F2-1.

The modes are from r²SCAN+rVV10 with a Hubbard U of 2.53 eV on Mn, in our DFT code. The log of the vibrations tells of the spins and the U.

Changing an isotope changes the masses and leaves the force constants alone, so the shifts show which atoms each line belongs to. The dynamical matrix was built again from the force constants that were calculated for the vibrations at Γ, with each of the elements below in turn given another mass, and modes were paired by the overlap of their eigenvectors. A star marks a pair whose squared overlap is under 0.7, where the new mass mixes neighbouring modes and the shift means little. The masses are physical constants.

| Element | Usual mass (amu) | Substituted mass (amu) |
| --- | --- | --- |
| Sr | 87.620 | 85.909 |
| Ag | 107.868 | 108.905 |

| cm⁻¹ | Symmetry | Sr's share (%), and shift with ⁸⁶Sr (cm⁻¹) | Ag's share (%), and shift with ¹⁰⁹Ag (cm⁻¹) |
| --- | --- | --- | --- |
| 10.8 | A | 2, 0.00 | 19, -0.01 |
| 14.7 | A | 4, 0.01 | 33, -0.02 |
| 16.9 | A | 3, 0.00 | 46, -0.04 |
| 19.0 | A | 5, 0.01 | 31, -0.03 |
| 21.8 | A | 4, 0.01 | 36, -0.04 |
| 25.4 | A | 7, 0.02 | 47, -0.06 |
| 26.4 | A | 2, 0.01 | 25, -0.03 |
| 29.7 | A | 2, 0.01 | 52, -0.07 |
| 31.8 | A | 4, 0.01 | 20, -0.03 |
| 32.7 | A | 3, 0.01 | 37, -0.06 |
| 34.1 | A | 6, 0.02 | 27, -0.04 |
| 35.6 | A | 5, 0.02 | 34, -0.06 |
| 38.3 | A | 3, 0.01 | 26, -0.05 |
| 40.3 | A | 12, 0.05 | 17, -0.03 |
| 40.9 | A | 9, 0.03 | 23, -0.05 |
| 42.7 | A | 10, 0.04 | 32, -0.07 |
| 45.6 | A | 15, 0.06 | 20, -0.04 |
| 46.8 | A | 6, 0.03 | 24, -0.05 |
| 51.4 | A | 3, 0.02 | 16, -0.04 |
| 52.5 | A | 5, 0.03 | 12, -0.03 |
| 52.9 | A | 2, 0.01 | 12, -0.03 |
| 55.8 | A | 3, 0.02 | 16, -0.04 |
| 57.5 | A | 8, 0.04 | 11, -0.03 |
| 59.0 | A | 4, 0.02 | 17, -0.05 |
| 59.6 | A | 2, 0.01 | 8, -0.02 |
| 61.2 | A | 1, 0.01 | 10, -0.03 |
| 62.5 | A | 1, 0.01 | 5, -0.01 |
| 63.5 | A | 3, 0.02 | 2, 0.00 |
| 65.1 | A | 4, 0.03 | 7, -0.02 |
| 65.9 | A | 1, 0.01 | 6, -0.02 |
| 67.3 | A | 6, 0.04 | 12, -0.04 |
| 68.4 | A | 3, 0.02 | 6, -0.02 |
| 71.3 | A | 2, 0.02 | 10, -0.03 |
| 72.6 | A | 1, 0.01 | 13, -0.04 |
| 75.0 | A | 2, 0.01 | 7, -0.03 |
| 76.0 | A | 1, 0.01 | 7, -0.03 |
| 77.4 | A | 3, 0.02 | 9, -0.03 |
| 81.0 | A | 6, 0.05 | 18, -0.07 |
| 82.7 | A | 2, 0.01 | 7, -0.03 |
| 83.6 | A | 2, 0.02 | 22, -0.09 |
| 89.5 | A | 1, 0.01 | 19, -0.08 |
| 90.2 | A | 3, 0.03 | 13, -0.05 |
| 93.0 | A | 7, 0.06 | 13, -0.06 |
| 94.4 | A | 9, 0.08 | 34, -0.15 |
| 95.8 | A | 2, 0.02 | 17, -0.08 |
| 97.6 | A | 1, 0.01 | 4, -0.02 |
| 100.5 | A | 12, 0.12 | 10, -0.05 |
| 102.4 | A | 10, 0.09 | 13, -0.07 |
| 102.6 | A | 9, 0.09 | 12, -0.06 |
| 103.6 | A | 9, 0.09 | 14, -0.07 |
| 106.7 | A | 16, 0.17 | 14, -0.07 |
| 109.4 | A | 15, 0.16 | 15, -0.08 |
| 110.6 | A | 2, 0.02 | 6, -0.03 |
| 114.1 | A | 40, 0.32 | 5, -0.03 |
| 114.6 | A | 32, 0.49 | 6, -0.03 |
| 115.8 | A | 29, 0.35 | 11, -0.06 |
| 119.5 | A | 36, 0.30 | 17, -0.11 |
| 120.5 | A | 31, 0.49 | 19, -0.10 |
| 122.5 | A | 16, 0.18 | 20, -0.12 |
| 124.1 | A | 49, 0.63 | 2, -0.01 |
| 132.8 | A | 53, 0.66 | 3, -0.02 |
| 135.2 | A | 6, 0.08 | 12, -0.08 |
| 136.6 | A | 12, 0.19 | 13, -0.08 |
| 139.5 | A | 1, 0.02 | 32, -0.22 |
| 141.7 | A | 4, 0.06 | 11, -0.07 |
| 146.8 | A | 4, 0.05 | 34, -0.24 |
| 152.4 | A | 2, 0.03 | 3, -0.02 |
| 181.2 | A | 1, 0.03 | 0, 0.00 |
| 190.5 | A | 1, 0.03 | 0, 0.00 |

For a small change of mass, or a mode that the element dominates, and unless the mode mixes with a near one of its own symmetry, a shift is close to ω[√(1 − s(1 − m/m′)) − 1], where m and m′ are the two masses and s is the element's share of the kinetic energy. That is exact for a diatomic molecule, and for any mode to first order in the change of mass. For the mode at 133 cm⁻¹ (A) with ⁸⁶Sr that is 132.8 × [√(1 − 0.525 × -0.0199) − 1] = 0.69 cm⁻¹, against 0.66 from the whole matrix. The shifts are harmonic, and leave out the change of volume and the disorder of a mixture of isotopes.

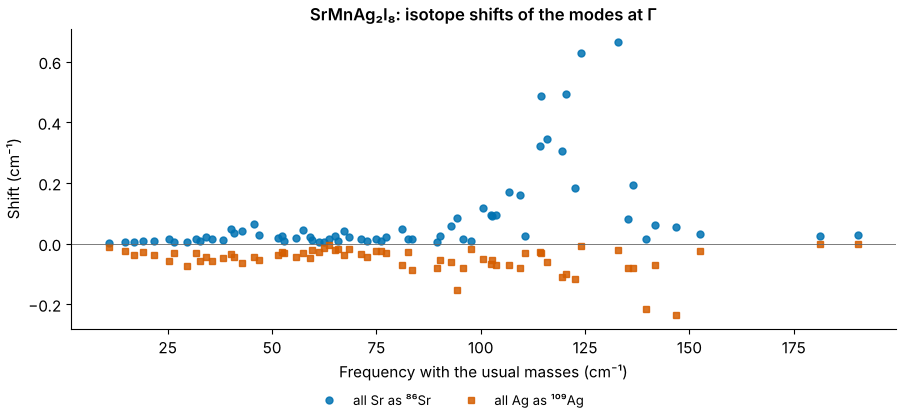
How far each real mode at Γ of polymorph F2 of SrMnAg2I8 moves when all atoms of one element are given another isotope's mass.
